# Phonon polaritons: Ti2Sn3S7O28, polymorph F1

The nominal charges in Ti2Sn3S7O28 are Ti +4, Sn +2, S +6 and O -2.

## Ordering F1-1 (P1)

It stands for 59% of the polymorph at 300 K. Its modes are its own, so what follows isn't averaged with other orderings.

The modes are from r²SCAN+rVV10, and the response to a field from r²SCAN, in our DFT code.

Light and a polar vibration of the same frequency mix into a phonon polariton. Its wave vector is k = 2πν√ε(ν), where ε(ν) is ε∞ plus each mode's S/(ν₀² − ν²). The strengths S follow from the Born charges and the modes, and are printed in the log of the infrared spectrum.

With ε∞ of 3.173, 3.068 and 3.144 along x, y and z, and without damping, these give the following. A dash marks a negative permittivity, at which no wave travels. Only the diagonal is used, which is approximate in a crystal of this low symmetry.

| cm⁻¹ | ε xx | ε yy | ε zz | k/2π along x, y, z's fields (cm⁻¹) |
| --- | --- | --- | --- | --- |
| 20.4 | 11.59 | 10.57 | 9.86 | 69 66 64 |
| 40.4 | 13.67 | -0.89 | -2.55 | 149 – – |
| 60.4 | 7.23 | 7.73 | 7.93 | 162 168 170 |
| 80.4 | 9.65 | -1.04 | 11.47 | 250 – 272 |
| 100.4 | 17.22 | 5.10 | 10.97 | 417 227 333 |
| 120.4 | 7.51 | 2.29 | 7.26 | 330 182 324 |
| 140.4 | 34.15 | 13.91 | 19.86 | 820 524 626 |
| 160.4 | -88.09 | -228.21 | -11.40 | – – – |
| 180.4 | 8.55 | -1.04 | -6.25 | 527 – – |
| 200.4 | 3.32 | 3.39 | 0.21 | 365 369 91 |
| 220.4 | 6.32 | 5.64 | 0.91 | 554 523 211 |
| 240.4 | 13.85 | 5.39 | 5.27 | 895 558 552 |
| 260.4 | 10.40 | 5.78 | 7.16 | 840 626 697 |
| 280.4 | 9.60 | 5.40 | -2.41 | 869 652 – |
| 300.4 | -20.86 | 6.72 | -1.27 | – 779 – |
| 320.4 | -79.26 | -1.30 | -7.08 | – – – |
| 340.4 | 3.45 | -2.10 | 1.85 | 632 – 463 |
| 360.4 | -1.64 | 3.53 | 2.25 | – 677 541 |
| 380.4 | 2.43 | 18.70 | 4.49 | 593 1645 806 |
| 400.4 | 1.92 | 6.99 | 3.02 | 555 1059 696 |
| 420.4 | 0.76 | -1.24 | 2.73 | 368 – 694 |
| 440.4 | -0.39 | 0.10 | -0.56 | – 141 – |
| 460.4 | 3.60 | 3.14 | 5.22 | 874 816 1052 |
| 480.4 | 3.46 | 2.70 | 2.20 | 894 789 713 |
| 500.4 | 2.33 | 2.41 | 3.70 | 763 776 963 |
| 520.4 | 2.67 | 2.82 | 4.88 | 850 874 1149 |
| 540.4 | 3.35 | 3.11 | 3.94 | 989 952 1072 |
| 560.4 | 4.58 | 4.44 | 4.60 | 1200 1180 1201 |
| 580.4 | 17.37 | 6.09 | 21.58 | 2419 1432 2696 |
| 600.4 | 6.02 | 3.66 | 3.92 | 1473 1149 1189 |
| 620.4 | 3.18 | 3.48 | 5.18 | 1107 1157 1412 |
| 640.4 | 2.77 | 2.35 | 6.26 | 1065 982 1602 |
| 660.4 | 3.15 | -22.09 | -5.72 | 1172 – – |
| 680.4 | 3.25 | 2.80 | 3.73 | 1227 1139 1313 |
| 700.4 | 3.73 | 3.17 | 4.40 | 1353 1247 1469 |
| 720.4 | 4.04 | 3.38 | 4.95 | 1447 1324 1603 |
| 740.4 | 4.35 | 3.55 | 5.72 | 1544 1395 1770 |
| 760.4 | 4.81 | 3.71 | 7.58 | 1668 1465 2093 |
| 780.4 | -3.29 | 3.67 | -54.26 | – 1494 – |
| 800.4 | 4.60 | 4.04 | 2.25 | 1716 1608 1201 |
| 820.4 | 5.22 | 4.29 | 4.28 | 1874 1698 1698 |
| 840.4 | 6.10 | 4.79 | 6.62 | 2076 1840 2162 |
| 860.4 | 3.02 | 2.23 | -6.71 | 1495 1285 – |
| 880.4 | 6.12 | 4.28 | 2.71 | 2178 1822 1449 |
| 900.4 | 7.55 | 4.82 | 4.14 | 2475 1977 1833 |
| 920.4 | 10.09 | 5.46 | 5.38 | 2924 2151 2135 |
| 940.4 | 21.73 | 6.69 | 9.55 | 4384 2433 2907 |
| 960.4 | -25.51 | 9.40 | 3.84 | – 2944 1882 |
| 980.4 | 373.16 | 541.72 | 28.11 | 18939 22819 5198 |
| 1000.4 | 2.47 | 5.22 | -7.11 | 1571 2286 – |
| 1020.4 | -1.16 | 3.54 | 4.18 | – 1920 2086 |
| 1040.4 | 0.99 | 1.63 | -159.47 | 1033 1328 – |
| 1060.4 | -0.19 | 1.92 | -8.31 | – 1467 – |
| 1080.4 | 2.22 | 2.86 | -11.69 | 1609 1827 – |
| 1100.4 | 5.97 | 6.25 | 6.45 | 2690 2751 2794 |
| 1120.4 | 297.42 | 6.85 | 4.58 | 19322 2933 2399 |
| 1140.4 | 20.46 | 293.60 | 37.07 | 5158 19540 6943 |
| 1160.4 | 0.28 | 2.45 | -0.48 | 617 1818 – |
| 1180.4 | -0.36 | 0.49 | 0.78 | – 828 1042 |
| 1200.4 | 0.14 | 0.50 | 1.49 | 444 849 1463 |
| 1220.4 | 1.03 | 2.26 | 2.96 | 1239 1836 2101 |
| 1240.4 | 1.12 | 4.64 | 0.08 | 1314 2671 354 |
| 1260.4 | 0.22 | -9.67 | 1.53 | 586 – 1558 |
| 1280.4 | 1.49 | 0.76 | 2.97 | 1562 1116 2206 |
| 1300.4 | 1.56 | 0.21 | 0.13 | 1622 603 462 |
| 1320.4 | -6.98 | 1.04 | -0.19 | – 1346 – |
| 1340.4 | 1.39 | -4.14 | 1.05 | 1579 – 1370 |
| 1360.4 | 1.65 | 0.80 | 1.63 | 1746 1214 1737 |
| 1380.4 | 1.79 | 1.30 | 1.80 | 1848 1572 1851 |
| 1400.4 | 1.90 | 1.55 | 1.92 | 1930 1745 1939 |
| 1420.4 | 1.99 | 1.72 | 2.01 | 2002 1864 2014 |
| 1440.4 | 2.06 | 1.85 | 2.09 | 2067 1960 2081 |
| 1460.4 | 2.12 | 1.95 | 2.15 | 2128 2041 2143 |
| 1480.4 | 2.18 | 2.04 | 2.21 | 2186 2113 2201 |
| 1500.4 | 2.23 | 2.11 | 2.26 | 2241 2179 2257 |
| 1520.4 | 2.28 | 2.17 | 2.31 | 2294 2240 2310 |
| 1540.4 | 2.32 | 2.22 | 2.35 | 2345 2297 2361 |
| 1560.4 | 2.36 | 2.27 | 2.39 | 2395 2352 2410 |
| 1580.4 | 2.39 | 2.31 | 2.42 | 2444 2404 2459 |
| 1600.4 | 2.42 | 2.35 | 2.45 | 2491 2455 2506 |
| 1620.4 | 2.45 | 2.39 | 2.48 | 2538 2504 2552 |
| 1640.4 | 2.48 | 2.42 | 2.51 | 2584 2551 2598 |
| 1660.4 | 2.51 | 2.45 | 2.53 | 2629 2598 2642 |
| 1680.4 | 2.53 | 2.47 | 2.56 | 2673 2643 2686 |

Where some of the whole tensor's principal values are negative and others positive the crystal is hyperbolic, and guides light on cones. These are the ranges over which the number of negative values stays the same, leaving out those narrower than 3 cm⁻¹:

| From (cm⁻¹) | To (cm⁻¹) | Signs |
| --- | --- | --- |
| 50 | 56 | one principal value negative |
| 78 | 81 | one principal value negative |
| 117 | 121 | one principal value negative |
| 143 | 146 | one principal value negative |
| 154 | 158 | one principal value negative |
| 160 | 166 | one principal value negative |
| 167 | 171 | one principal value negative |
| 178 | 183 | one principal value negative |
| 187 | 193 | one principal value negative |
| 228 | 232 | one principal value negative |
| 277 | 283 | one principal value negative |
| 291 | 295 | one principal value negative |
| 296 | 299 | two negative |
| 300 | 303 | one principal value negative |
| 306 | 313 | one principal value negative |
| 316 | 319 | one principal value negative |
| 320 | 337 | one principal value negative |
| 337 | 343 | two negative |
| 344 | 350 | two negative |
| 351 | 376 | one principal value negative |
| 384 | 394 | one principal value negative |
| 407 | 417 | one principal value negative |
| 423 | 428 | one principal value negative |
| 432 | 439 | one principal value negative |
| 440 | 443 | one principal value negative |
| 484 | 488 | one principal value negative |
| 588 | 592 | one principal value negative |
| 780 | 794 | one principal value negative |
| 856 | 871 | one principal value negative |
| 945 | 951 | one principal value negative |
| 957 | 966 | one principal value negative |
| 974 | 980 | one principal value negative |
| 981 | 989 | two negative |
| 989 | 995 | one principal value negative |
| 996 | 1002 | two negative |
| 1006 | 1013 | one principal value negative |
| 1016 | 1026 | one principal value negative |
| 1032 | 1040 | one principal value negative |
| 1041 | 1050 | one principal value negative |
| 1053 | 1058 | one principal value negative |
| 1059 | 1063 | two negative |
| 1063 | 1069 | one principal value negative |
| 1079 | 1089 | one principal value negative |
| 1109 | 1120 | one principal value negative |
| 1121 | 1137 | two negative |
| 1137 | 1141 | one principal value negative |
| 1141 | 1147 | two negative |
| 1147 | 1152 | one principal value negative |
| 1153 | 1158 | two negative |
| 1159 | 1163 | two negative |
| 1165 | 1175 | two negative |
| 1175 | 1184 | one principal value negative |
| 1190 | 1213 | one principal value negative |
| 1230 | 1240 | one principal value negative |
| 1256 | 1281 | one principal value negative |
| 1290 | 1304 | one principal value negative |
| 1320 | 1325 | one principal value negative |
| 1338 | 1350 | one principal value negative |

A flat face binds a surface polariton near where ε rises through −1, and a small sphere resonates where it rises through −2. Taking each axis as if it were isotropic, and leaving out crossings that lie within 1 cm⁻¹ of a mode with strength along that axis:

| Axis | ε = −1 (cm⁻¹) | ε = −2 (cm⁻¹) |
| --- | --- | --- |
| x | 104, 116, 132, 163, 235, 278, 291, 309, 364, 387, 437, 487, 591, 781, 858, 947, 966, 978, 994, 998, 1021, 1035, 1057, 1111, 1135, 1143, 1160, 1175, 1192, 1231, 1258, 1322 | 115, 132, 162, 278, 290, 309, 336, 359, 386, 436, 487, 781, 858, 947, 966, 978, 993, 997, 1012, 1018, 1034, 1055, 1111, 1133, 1143, 1170, 1191, 1258, 1321 |
| y | 40, 52, 75, 80, 97, 119, 145, 164, 168, 172, 180, 235, 254, 292, 317, 320, 341, 349, 391, 421, 424, 568, 586, 635, 662, 858, 968, 975, 989, 1008, 1036, 1053, 1111, 1149, 1156, 1160, 1175, 1194, 1271, 1295, 1344 | 51, 75, 80, 97, 119, 144, 164, 167, 180, 235, 291, 317, 340, 348, 390, 568, 585, 635, 661, 858, 968, 975, 988, 1008, 1035, 1052, 1111, 1148, 1155, 1172, 1193, 1268, 1293, 1342 |
| z | 41, 51, 144, 157, 169, 172, 182, 191, 203, 220, 230, 281, 293, 301, 305, 323, 339, 345, 385, 585, 647, 790, 865, 948, 958, 1015, 1053, 1065, 1085, 1130, 1147, 1156, 1236, 1296 | 40, 144, 157, 169, 181, 190, 219, 230, 281, 292, 300, 322, 338, 345, 385, 647, 788, 864, 947, 958, 1003, 1015, 1049, 1052, 1064, 1084, 1126, 1145, 1154, 1235, 1295 |

With a break of under 0.5 cm⁻¹ taken as none, the widest band in which ε is under −1 is 343.3–364.0 cm⁻¹ along x, 1256.1–1271.5 cm⁻¹ along y and 1108.8–1120.1 cm⁻¹ along z. Such a band can end within 1 cm⁻¹ of a mode, and so at a crossing that the table leaves out.

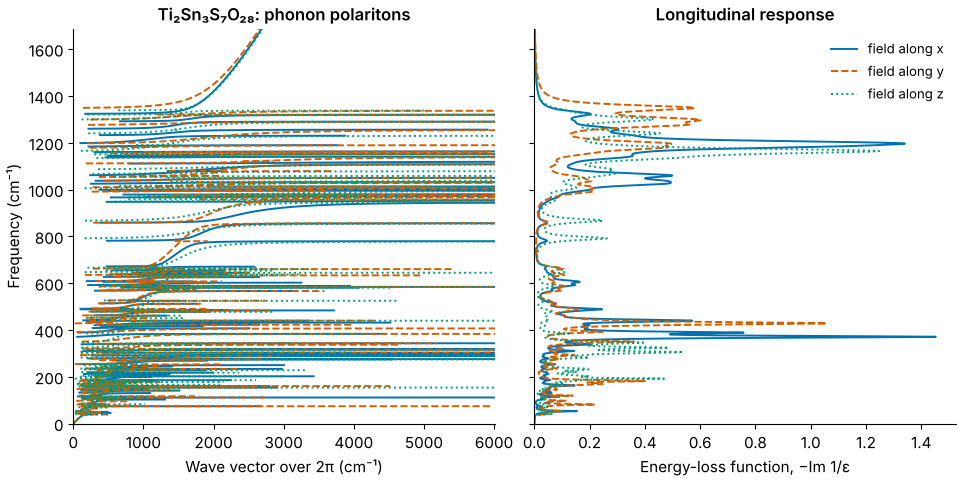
Left: the dispersion of light in ordering F1-1 (P1), without damping, for a field along each Cartesian axis. No wave travels where a curve is missing. Right: the energy-loss function with the assumed widths, which peaks at the longitudinal frequencies.

The widest ranges over which it is hyperbolic without a break, on a grid with steps of 0.28 cm⁻¹, are 974–1026, 1109–1158 and 1032–1069 cm⁻¹.

## Ordering F1-2 (P1)

It stands for 41% of the polymorph at 300 K. Its modes are its own, so what follows isn't averaged with other orderings.

The modes are from r²SCAN+rVV10, and the response to a field from r²SCAN, in our DFT code.

Light and a polar vibration of the same frequency mix into a phonon polariton. Its wave vector is k = 2πν√ε(ν), where ε(ν) is ε∞ plus each mode's S/(ν₀² − ν²). The strengths S follow from the Born charges and the modes, and are printed in the log of the infrared spectrum.

With ε∞ of 3.153, 3.065 and 3.246 along x, y and z, and without damping, these give the following. A dash marks a negative permittivity, at which no wave travels. Only the diagonal is used, which is approximate in a crystal of this low symmetry.

| cm⁻¹ | ε xx | ε yy | ε zz | k/2π along x, y, z's fields (cm⁻¹) |
| --- | --- | --- | --- | --- |
| 20.4 | 10.25 | 8.58 | 10.81 | 65 60 67 |
| 40.4 | 16.09 | 9.40 | 12.92 | 162 124 145 |
| 60.4 | 8.75 | 6.40 | 7.72 | 179 153 168 |
| 80.4 | 10.12 | 5.46 | 9.15 | 256 188 243 |
| 100.4 | 11.24 | 9.02 | 10.03 | 337 301 318 |
| 120.4 | 5.67 | 14.99 | -20.38 | 287 466 – |
| 140.4 | 8.57 | -22.34 | -30.75 | 411 – – |
| 160.4 | 6.27 | 1.07 | -15.75 | 402 166 – |
| 180.4 | 10.07 | 4.91 | 9.20 | 572 400 547 |
| 200.4 | 48.34 | 10.51 | 25.60 | 1393 650 1014 |
| 220.4 | 8.66 | 4.63 | 10.01 | 649 474 697 |
| 240.4 | 9.61 | 5.64 | -1.58 | 745 571 – |
| 260.4 | -20.61 | -13.26 | 3.69 | – – 500 |
| 280.4 | 0.11 | 3.26 | 2.65 | 94 506 456 |
| 300.4 | 255.90 | 6.59 | 138.25 | 4805 771 3532 |
| 320.4 | 1.14 | 8.20 | 2.70 | 342 917 526 |
| 340.4 | 1.14 | -5.53 | 4.82 | 364 – 747 |
| 360.4 | 13.00 | 24.50 | 19.85 | 1300 1784 1606 |
| 380.4 | 1.97 | 36.63 | 28.45 | 534 2302 2029 |
| 400.4 | 2.90 | -0.53 | 1.28 | 682 – 453 |
| 420.4 | 5.15 | 1.13 | 7.91 | 954 447 1183 |
| 440.4 | -6.90 | 0.38 | -1.34 | – 270 – |
| 460.4 | 2.13 | 2.75 | 2.77 | 672 764 766 |
| 480.4 | 4.09 | 4.70 | 0.62 | 971 1041 379 |
| 500.4 | 2.48 | 2.41 | 3.29 | 788 777 908 |
| 520.4 | 3.18 | 2.85 | 4.34 | 928 879 1084 |
| 540.4 | 3.70 | 3.07 | 3.73 | 1039 947 1044 |
| 560.4 | 4.31 | 3.46 | 4.49 | 1163 1043 1187 |
| 580.4 | 4.65 | 2.40 | 5.43 | 1252 898 1352 |
| 600.4 | 5.80 | 3.78 | 3.39 | 1446 1167 1105 |
| 620.4 | 1.79 | 3.39 | 5.18 | 829 1142 1412 |
| 640.4 | 2.81 | 5.49 | -2.92 | 1073 1501 – |
| 660.4 | 3.43 | 3.63 | 2.52 | 1223 1258 1049 |
| 680.4 | 3.44 | 2.64 | 3.80 | 1263 1106 1326 |
| 700.4 | 3.86 | 3.08 | 4.38 | 1376 1230 1465 |
| 720.4 | 4.15 | 3.31 | 4.86 | 1468 1311 1589 |
| 740.4 | 4.44 | 3.49 | 5.42 | 1560 1383 1724 |
| 760.4 | 4.78 | 3.65 | 6.22 | 1662 1452 1896 |
| 780.4 | 5.24 | 3.81 | 7.79 | 1787 1524 2179 |
| 800.4 | 6.32 | 4.01 | 14.56 | 2012 1603 3055 |
| 820.4 | 5.37 | 4.31 | -5.51 | 1900 1703 – |
| 840.4 | 11.76 | 5.83 | 3.79 | 2882 2030 1636 |
| 860.4 | 3.25 | 3.72 | 2.37 | 1552 1660 1325 |
| 880.4 | 5.61 | 4.37 | 3.91 | 2086 1841 1740 |
| 900.4 | 8.42 | 5.04 | 5.16 | 2612 2022 2046 |
| 920.4 | -16.25 | 1.45 | 2.89 | – 1109 1565 |
| 940.4 | 4.96 | 5.33 | 7.40 | 2095 2172 2558 |
| 960.4 | 6.07 | 8.96 | 15.11 | 2365 2875 3734 |
| 980.4 | 47.62 | 3.92 | 3.82 | 6766 1942 1916 |
| 1000.4 | -13.36 | 2.18 | -4.73 | – 1477 – |
| 1020.4 | -6.97 | 0.51 | -2.61 | – 730 – |
| 1040.4 | 0.66 | -1.30 | -3.77 | 842 – – |
| 1060.4 | 0.52 | 3.75 | 1.22 | 766 2054 1172 |
| 1080.4 | 5.52 | 12.63 | 6.48 | 2538 3839 2751 |
| 1100.4 | -588.24 | -55.28 | -711.22 | – – – |
| 1120.4 | 6.02 | 10.34 | 0.69 | 2749 3602 931 |
| 1140.4 | -1.83 | 10.43 | 2.40 | – 3683 1765 |
| 1160.4 | -0.51 | -4.54 | -3.99 | – – – |
| 1180.4 | 0.26 | -1.20 | -0.19 | 596 – – |
| 1200.4 | 0.67 | -1.57 | 0.66 | 985 – 974 |
| 1220.4 | 1.20 | 2.02 | 1.18 | 1337 1735 1327 |
| 1240.4 | 1.72 | 5.26 | 1.64 | 1628 2844 1588 |
| 1260.4 | 3.04 | 133.42 | 2.85 | 2199 14559 2127 |
| 1280.4 | 4.73 | 8.18 | 15.50 | 2785 3661 5041 |
| 1300.4 | 2.49 | 0.31 | 0.72 | 2051 721 1100 |
| 1320.4 | 0.62 | 1.47 | 1.34 | 1042 1599 1529 |
| 1340.4 | 1.59 | 8.10 | 1.89 | 1690 3816 1844 |
| 1360.4 | 1.68 | 0.58 | 1.72 | 1762 1033 1786 |
| 1380.4 | 1.83 | 1.22 | 1.87 | 1868 1527 1888 |
| 1400.4 | 1.94 | 1.51 | 1.98 | 1951 1721 1970 |
| 1420.4 | 2.03 | 1.69 | 2.07 | 2023 1849 2041 |
| 1440.4 | 2.10 | 1.83 | 2.14 | 2088 1948 2107 |
| 1460.4 | 2.16 | 1.94 | 2.20 | 2148 2032 2168 |
| 1480.4 | 2.22 | 2.02 | 2.26 | 2205 2106 2226 |
| 1500.4 | 2.27 | 2.10 | 2.31 | 2259 2173 2281 |
| 1520.4 | 2.31 | 2.16 | 2.36 | 2311 2235 2334 |
| 1540.4 | 2.35 | 2.22 | 2.40 | 2361 2293 2386 |
| 1560.4 | 2.39 | 2.27 | 2.44 | 2410 2349 2436 |
| 1580.4 | 2.42 | 2.31 | 2.47 | 2458 2402 2485 |
| 1600.4 | 2.45 | 2.35 | 2.50 | 2505 2452 2533 |
| 1620.4 | 2.48 | 2.38 | 2.53 | 2551 2502 2579 |
| 1640.4 | 2.50 | 2.42 | 2.56 | 2596 2550 2626 |
| 1660.4 | 2.53 | 2.45 | 2.59 | 2640 2596 2671 |
| 1680.4 | 2.55 | 2.47 | 2.61 | 2684 2642 2716 |

Where some of the whole tensor's principal values are negative and others positive the crystal is hyperbolic, and guides light on cones. These are the ranges over which the number of negative values stays the same, leaving out those narrower than 3 cm⁻¹:

| From (cm⁻¹) | To (cm⁻¹) | Signs |
| --- | --- | --- |
| 140 | 144 | one principal value negative |
| 145 | 148 | one principal value negative |
| 159 | 163 | one principal value negative |
| 187 | 190 | one principal value negative |
| 193 | 198 | one principal value negative |
| 209 | 212 | one principal value negative |
| 259 | 262 | two negative |
| 262 | 266 | one principal value negative |
| 267 | 271 | one principal value negative |
| 272 | 290 | one principal value negative |
| 301 | 305 | one principal value negative |
| 307 | 326 | one principal value negative |
| 327 | 333 | one principal value negative |
| 338 | 342 | one principal value negative |
| 363 | 381 | one principal value negative |
| 382 | 386 | two negative |
| 386 | 389 | one principal value negative |
| 389 | 396 | two negative |
| 396 | 404 | one principal value negative |
| 410 | 416 | one principal value negative |
| 439 | 445 | one principal value negative |
| 448 | 451 | one principal value negative |
| 455 | 459 | one principal value negative |
| 477 | 480 | one principal value negative |
| 486 | 489 | one principal value negative |
| 592 | 595 | one principal value negative |
| 602 | 606 | one principal value negative |
| 635 | 639 | one principal value negative |
| 643 | 646 | one principal value negative |
| 811 | 834 | one principal value negative |
| 846 | 857 | one principal value negative |
| 918 | 929 | one principal value negative |
| 969 | 982 | one principal value negative |
| 982 | 988 | two negative |
| 997 | 1002 | two negative |
| 1002 | 1008 | one principal value negative |
| 1011 | 1015 | two negative |
| 1016 | 1024 | two negative |
| 1024 | 1034 | one principal value negative |
| 1038 | 1041 | two negative |
| 1041 | 1047 | one principal value negative |
| 1050 | 1063 | one principal value negative |
| 1065 | 1070 | one principal value negative |
| 1082 | 1086 | one principal value negative |
| 1100 | 1113 | one principal value negative |
| 1113 | 1118 | two negative |
| 1118 | 1121 | one principal value negative |
| 1121 | 1146 | two negative |
| 1153 | 1156 | one principal value negative |
| 1157 | 1164 | two negative |
| 1166 | 1176 | two negative |
| 1176 | 1194 | one principal value negative |
| 1197 | 1209 | one principal value negative |
| 1248 | 1251 | one principal value negative |
| 1261 | 1282 | one principal value negative |
| 1283 | 1300 | one principal value negative |
| 1311 | 1318 | one principal value negative |
| 1343 | 1354 | one principal value negative |

A flat face binds a surface polariton near where ε rises through −1, and a small sphere resonates where it rises through −2. Taking each axis as if it were isotropic, and leaving out crossings that lie within 1 cm⁻¹ of a mode with strength along that axis:

| Axis | ε = −1 (cm⁻¹) | ε = −2 (cm⁻¹) |
| --- | --- | --- |
| x | 44, 117, 137, 147, 193, 211, 252, 263, 279, 302, 315, 330, 371, 442, 450, 456, 473, 484, 486, 591, 605, 812, 851, 926, 954, 988, 1006, 1030, 1039, 1056, 1104, 1120, 1147, 1159, 1168, 1283, 1314 | 44, 117, 137, 147, 193, 211, 252, 263, 278, 302, 312, 330, 369, 442, 450, 473, 590, 812, 851, 925, 954, 988, 1006, 1027, 1054, 1104, 1120, 1139, 1283, 1313 |
| y | 58, 80, 99, 131, 137, 142, 160, 175, 195, 262, 269, 273, 294, 329, 342, 370, 399, 412, 439, 488, 644, 847, 919, 974, 1019, 1041, 1084, 1115, 1153, 1162, 1181, 1201, 1250, 1272, 1290, 1349 | 57, 80, 98, 130, 142, 175, 194, 262, 268, 272, 329, 341, 369, 388, 396, 411, 487, 644, 847, 919, 973, 1018, 1040, 1084, 1115, 1153, 1161, 1178, 1200, 1250, 1270, 1287, 1347 |
| z | 49, 123, 141, 151, 210, 237, 241, 249, 267, 276, 299, 302, 308, 368, 388, 393, 441, 456, 479, 529, 594, 637, 641, 654, 827, 849, 919, 977, 1002, 1023, 1044, 1055, 1066, 1083, 1108, 1120, 1127, 1154, 1172, 1289 | 49, 123, 141, 151, 237, 240, 249, 267, 276, 301, 307, 368, 387, 391, 440, 479, 594, 636, 825, 848, 919, 976, 1002, 1021, 1043, 1053, 1066, 1083, 1107, 1119, 1124, 1153, 1164, 1167, 1287 |

With a break of under 0.5 cm⁻¹ taken as none, the widest band in which ε is under −1 is 1121.1–1146.7 cm⁻¹ along x, 1166.4–1181.1 cm⁻¹ along y and 810.8–826.8 cm⁻¹ along z. Such a band can end within 1 cm⁻¹ of a mode, and so at a crossing that the table leaves out.

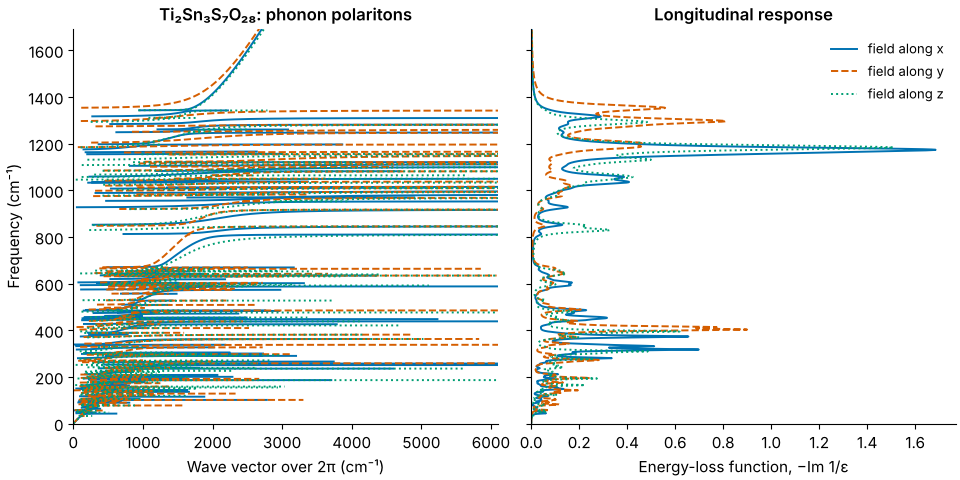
Left: the dispersion of light in ordering F1-2 (P1), without damping, for a field along each Cartesian axis. No wave travels where a curve is missing. Right: the energy-loss function with the assumed widths, which peaks at the longitudinal frequencies.

The widest ranges over which it is hyperbolic without a break, on a grid with steps of 0.28 cm⁻¹, are 1100–1194, 258–300 and 363–404 cm⁻¹.
